# Raman spectra of a single crystal: KY6AgAuBr21, polymorph F2

The nominal charges in KY6AgAuBr21 are K +1, Y +3, Ag +1, Au +1 and Br -1.

## Ordering F2-1 (P1)

It stands for 68% of the polymorph at 300 K. Its modes are its own, so what follows isn't averaged with other orderings.

The modes are from r²SCAN+rVV10, and the response to a field from r²SCAN, in our DFT code.

A single crystal shows a mode's Raman tensor entry by entry. With the laser polarised along i and the analyser along j, a line's area goes as the square of the entry ij, summed over a degenerate mode's partners, times (ν₀ − ν)⁴ (n + 1)/ν, as in a powder. The tensors are those calculated for the Raman spectrum, in the Cartesian axes of the relaxed cell, and are printed in its log.

The largest area is that of the mode at 158 cm⁻¹ (A) in the geometry xx, where the squared entry is 2.3403 Å⁴/amu. With that as 100, at 532 nm and 300 K, the areas are:

| cm⁻¹ | Symmetry | xx | yy | zz | yz | xz | xy |
| --- | --- | --- | --- | --- | --- | --- | --- |
| 14.7 | A | 1.8 | 0.8 | 21.9 | 1.6 | 0.5 | 2.1 |
| 18.8 | A | 0.3 | 9.8 | 21.5 | 4.3 | 0.1 | 0.5 |
| 20.9 | A | 4.0 | 3.7 | 0.0 | 9.9 | 0.2 | 8.7 |
| 21.1 | A | 0.5 | 12.2 | 2.0 | 11.9 | 0.1 | 0.3 |
| 22.1 | A | 40.8 | 8.0 | 3.9 | 48.0 | 0.6 | 1.1 |
| 24.2 | A | 34.2 | 0.7 | 0.5 | 9.2 | 0.1 | 0.3 |
| 25.1 | A | 11.6 | 11.5 | 35.7 | 7.7 | 7.6 | 5.2 |
| 25.9 | A | 3.9 | 0.1 | 8.4 | 0.0 | 0.8 | 2.8 |
| 26.0 | A | 10.2 | 4.4 | 12.1 | 28.3 | 1.5 | 5.9 |
| 27.8 | A | 0.5 | 1.9 | 2.7 | 0.9 | 0.0 | 3.6 |
| 28.1 | A | 1.0 | 1.6 | 62.6 | 3.9 | 0.5 | 3.0 |
| 28.8 | A | 16.1 | 2.6 | 3.7 | 11.1 | 1.0 | 2.3 |
| 29.8 | A | 21.9 | 20.0 | 1.9 | 13.7 | 0.0 | 0.0 |
| 30.7 | A | 22.0 | 56.4 | 2.4 | 10.7 | 3.7 | 0.0 |
| 31.2 | A | 0.3 | 22.3 | 5.1 | 2.2 | 1.0 | 1.3 |
| 32.8 | A | 7.0 | 6.8 | 0.0 | 6.9 | 0.4 | 0.3 |
| 35.0 | A | 0.5 | 0.3 | 12.2 | 0.0 | 19.3 | 0.2 |
| 36.1 | A | 5.3 | 5.8 | 8.1 | 3.1 | 0.1 | 1.8 |
| 36.4 | A | 6.5 | 0.9 | 1.3 | 0.5 | 2.0 | 0.0 |
| 37.1 | A | 8.3 | 2.7 | 2.9 | 12.0 | 3.1 | 0.5 |
| 37.6 | A | 1.6 | 0.4 | 3.7 | 0.5 | 0.9 | 0.3 |
| 38.4 | A | 1.3 | 1.5 | 13.3 | 0.3 | 0.4 | 0.9 |
| 39.3 | A | 8.0 | 0.0 | 1.1 | 0.5 | 5.7 | 12.0 |
| 40.5 | A | 8.8 | 2.0 | 14.7 | 11.4 | 9.6 | 3.1 |
| 41.5 | A | 15.0 | 5.4 | 22.4 | 2.5 | 1.9 | 1.8 |
| 42.1 | A | 3.5 | 20.3 | 0.1 | 0.0 | 0.2 | 0.9 |
| 42.3 | A | 1.1 | 2.6 | 0.4 | 2.6 | 3.4 | 1.2 |
| 43.9 | A | 6.4 | 1.9 | 16.8 | 36.8 | 0.1 | 0.1 |
| 44.8 | A | 0.9 | 3.4 | 5.6 | 10.1 | 1.1 | 5.5 |
| 45.5 | A | 1.0 | 1.0 | 0.8 | 4.9 | 10.5 | 0.6 |
| 46.2 | A | 2.0 | 6.3 | 2.8 | 21.9 | 0.0 | 2.2 |
| 46.8 | A | 17.1 | 0.8 | 1.1 | 0.9 | 2.5 | 0.0 |
| 46.8 | A | 0.1 | 3.8 | 0.5 | 0.6 | 0.9 | 0.1 |
| 47.9 | A | 5.9 | 9.6 | 3.6 | 1.1 | 0.1 | 0.0 |
| 48.2 | A | 12.2 | 0.3 | 14.2 | 8.1 | 0.0 | 0.1 |
| 48.5 | A | 0.8 | 0.1 | 11.3 | 0.5 | 5.4 | 2.9 |
| 49.0 | A | 0.1 | 14.7 | 6.5 | 30.3 | 0.0 | 9.8 |
| 50.0 | A | 0.9 | 1.0 | 0.0 | 8.0 | 8.0 | 3.6 |
| 50.2 | A | 12.0 | 3.7 | 26.7 | 0.3 | 0.9 | 2.7 |
| 51.3 | A | 4.4 | 2.1 | 19.3 | 2.0 | 0.6 | 12.6 |
| 51.4 | A | 4.1 | 0.6 | 1.8 | 0.1 | 5.2 | 0.0 |
| 51.7 | A | 2.0 | 7.1 | 0.3 | 9.4 | 0.0 | 8.5 |
| 52.8 | A | 0.1 | 2.9 | 2.5 | 5.2 | 1.9 | 12.7 |
| 53.3 | A | 8.6 | 5.4 | 5.0 | 1.1 | 0.9 | 9.5 |
| 54.6 | A | 1.9 | 8.7 | 0.5 | 0.8 | 6.7 | 3.5 |
| 54.7 | A | 0.8 | 2.7 | 8.3 | 4.2 | 1.0 | 2.9 |
| 54.8 | A | 2.0 | 2.9 | 0.3 | 1.4 | 3.6 | 0.7 |
| 55.3 | A | 2.5 | 1.1 | 0.7 | 0.2 | 0.0 | 0.2 |
| 55.7 | A | 0.3 | 1.1 | 3.2 | 4.6 | 0.7 | 0.1 |
| 56.8 | A | 1.3 | 25.0 | 0.0 | 1.5 | 1.2 | 0.9 |
| 57.2 | A | 5.2 | 2.8 | 4.8 | 2.6 | 1.0 | 0.1 |
| 58.0 | A | 3.4 | 0.2 | 0.2 | 0.8 | 0.0 | 0.0 |
| 58.8 | A | 3.0 | 33.0 | 6.0 | 0.9 | 0.7 | 0.3 |
| 59.1 | A | 0.2 | 1.1 | 1.5 | 5.6 | 0.2 | 10.0 |
| 59.7 | A | 0.3 | 2.3 | 1.1 | 2.2 | 0.0 | 2.9 |
| 60.3 | A | 1.0 | 1.1 | 1.5 | 1.1 | 0.2 | 8.1 |
| 61.9 | A | 1.7 | 1.0 | 3.5 | 16.2 | 41.4 | 99.5 |
| 64.0 | A | 1.7 | 0.0 | 2.0 | 2.7 | 8.2 | 19.9 |
| 65.5 | A | 0.5 | 9.7 | 0.2 | 0.3 | 9.9 | 11.4 |
| 67.3 | A | 1.5 | 0.0 | 8.2 | 3.9 | 1.0 | 4.0 |
| 67.8 | A | 6.6 | 4.9 | 0.8 | 0.3 | 8.9 | 5.5 |
| 68.5 | A | 1.2 | 0.6 | 0.7 | 0.1 | 3.5 | 4.5 |
| 69.9 | A | 0.2 | 6.1 | 4.8 | 0.6 | 0.4 | 0.1 |
| 71.5 | A | 0.0 | 0.2 | 0.0 | 3.4 | 3.1 | 7.9 |
| 72.2 | A | 5.2 | 7.5 | 14.4 | 2.0 | 2.4 | 1.1 |
| 72.5 | A | 0.2 | 0.2 | 13.0 | 18.5 | 0.2 | 4.5 |
| 73.7 | A | 0.3 | 2.1 | 5.3 | 0.6 | 7.2 | 0.1 |
| 74.0 | A | 0.0 | 3.7 | 2.3 | 4.0 | 2.9 | 1.2 |
| 74.7 | A | 0.2 | 0.1 | 0.5 | 0.2 | 1.6 | 0.2 |
| 77.2 | A | 0.1 | 1.6 | 0.5 | 2.5 | 1.7 | 2.3 |
| 77.7 | A | 2.0 | 0.1 | 6.9 | 21.6 | 0.1 | 9.2 |
| 78.7 | A | 0.0 | 0.0 | 0.0 | 0.9 | 0.8 | 3.1 |
| 80.8 | A | 0.1 | 0.1 | 0.7 | 1.3 | 0.1 | 0.3 |
| 81.8 | A | 3.5 | 0.2 | 14.5 | 1.1 | 0.1 | 4.9 |
| 84.5 | A | 1.0 | 0.4 | 3.0 | 2.3 | 0.4 | 0.5 |
| 85.5 | A | 0.5 | 0.2 | 0.0 | 0.8 | 0.1 | 0.0 |
| 86.9 | A | 1.5 | 7.5 | 0.5 | 0.4 | 8.4 | 1.5 |
| 88.6 | A | 0.7 | 0.2 | 0.0 | 1.3 | 1.9 | 0.0 |
| 89.9 | A | 0.4 | 16.4 | 3.0 | 4.2 | 6.8 | 15.1 |
| 92.3 | A | 0.0 | 1.6 | 0.4 | 0.8 | 0.2 | 3.2 |
| 92.9 | A | 0.0 | 4.1 | 0.1 | 2.2 | 2.3 | 8.6 |
| 93.9 | A | 0.2 | 7.8 | 0.6 | 0.3 | 2.6 | 0.2 |
| 95.2 | A | 1.4 | 3.2 | 1.8 | 2.4 | 2.1 | 4.7 |
| 95.9 | A | 0.0 | 24.3 | 2.0 | 0.7 | 6.1 | 6.4 |
| 97.0 | A | 8.2 | 16.1 | 3.1 | 14.7 | 6.3 | 0.3 |
| 97.8 | A | 0.8 | 1.8 | 3.7 | 0.2 | 0.0 | 0.4 |
| 99.1 | A | 2.9 | 2.0 | 0.3 | 2.0 | 4.0 | 0.0 |
| 99.3 | A | 1.2 | 0.4 | 0.2 | 0.2 | 4.1 | 5.1 |
| 99.8 | A | 5.7 | 0.1 | 0.3 | 0.9 | 0.5 | 4.1 |
| 101.5 | A | 0.3 | 0.7 | 0.2 | 1.6 | 0.2 | 4.4 |
| 101.7 | A | 3.2 | 0.0 | 1.7 | 1.6 | 2.1 | 0.1 |
| 114.9 | A | 6.0 | 0.6 | 11.8 | 2.0 | 4.5 | 2.7 |
| 118.0 | A | 0.0 | 1.0 | 1.7 | 0.1 | 0.2 | 0.0 |
| 119.5 | A | 0.7 | 5.6 | 4.7 | 0.2 | 0.8 | 0.4 |
| 120.6 | A | 0.0 | 2.4 | 0.3 | 0.4 | 2.5 | 1.7 |
| 122.2 | A | 1.8 | 0.0 | 2.0 | 0.2 | 0.6 | 10.3 |
| 122.4 | A | 2.7 | 2.9 | 8.8 | 0.5 | 4.8 | 18.7 |
| 123.7 | A | 0.2 | 0.2 | 0.0 | 0.0 | 0.0 | 1.6 |
| 124.2 | A | 0.0 | 10.7 | 0.0 | 0.0 | 8.7 | 4.4 |
| 124.4 | A | 0.4 | 0.1 | 0.1 | 0.0 | 0.3 | 0.1 |
| 125.0 | A | 4.0 | 4.3 | 3.7 | 0.8 | 6.6 | 1.8 |
| 125.7 | A | 0.1 | 0.1 | 0.5 | 0.1 | 1.9 | 2.0 |
| 126.1 | A | 1.2 | 1.9 | 3.4 | 0.0 | 0.1 | 0.0 |
| 127.6 | A | 0.0 | 0.6 | 0.3 | 0.7 | 0.6 | 0.5 |
| 127.8 | A | 0.1 | 2.4 | 0.0 | 0.0 | 8.0 | 0.0 |
| 128.4 | A | 2.4 | 1.8 | 0.8 | 1.2 | 2.2 | 1.2 |
| 129.0 | A | 0.1 | 2.8 | 0.5 | 1.0 | 0.0 | 1.7 |
| 129.9 | A | 5.0 | 2.0 | 0.3 | 1.4 | 0.1 | 2.1 |
| 130.3 | A | 0.4 | 1.1 | 0.2 | 0.0 | 0.1 | 0.3 |
| 130.8 | A | 0.3 | 0.3 | 2.5 | 0.6 | 1.3 | 0.0 |
| 132.2 | A | 1.3 | 1.2 | 0.8 | 2.4 | 0.8 | 0.1 |
| 133.1 | A | 0.0 | 1.5 | 1.2 | 0.0 | 0.1 | 1.6 |
| 134.3 | A | 0.7 | 0.5 | 0.6 | 0.2 | 0.2 | 0.0 |
| 134.8 | A | 0.0 | 0.5 | 0.1 | 0.5 | 0.1 | 0.0 |
| 135.3 | A | 1.1 | 0.9 | 0.0 | 0.0 | 0.1 | 0.5 |
| 136.2 | A | 0.0 | 0.5 | 0.5 | 0.0 | 1.1 | 0.0 |
| 136.8 | A | 3.4 | 0.1 | 0.5 | 0.0 | 0.1 | 0.0 |
| 138.5 | A | 0.0 | 0.1 | 2.9 | 0.0 | 1.4 | 0.1 |
| 139.2 | A | 1.2 | 2.0 | 0.2 | 0.1 | 0.4 | 0.8 |
| 141.1 | A | 0.7 | 0.2 | 0.1 | 0.4 | 0.0 | 1.7 |
| 144.8 | A | 1.3 | 0.2 | 5.7 | 0.0 | 0.8 | 0.2 |
| 150.5 | A | 7.0 | 12.2 | 1.5 | 2.5 | 1.4 | 2.8 |
| 152.9 | A | 5.7 | 8.8 | 2.5 | 1.2 | 1.5 | 2.6 |
| 153.3 | A | 2.2 | 3.1 | 5.8 | 1.1 | 0.0 | 0.5 |
| 154.1 | A | 47.6 | 84.2 | 32.0 | 8.6 | 5.2 | 16.1 |
| 154.9 | A | 3.0 | 13.2 | 0.4 | 1.0 | 0.4 | 1.2 |
| 155.7 | A | 3.7 | 3.4 | 0.0 | 0.0 | 1.2 | 0.3 |
| 156.1 | A | 12.1 | 4.2 | 1.2 | 3.8 | 2.3 | 1.0 |
| 156.9 | A | 24.0 | 32.8 | 19.9 | 1.4 | 3.4 | 5.2 |
| 157.2 | A | 9.2 | 14.8 | 12.0 | 4.8 | 0.8 | 5.2 |
| 157.7 | A | 100.0 | 88.5 | 67.1 | 19.0 | 7.2 | 21.9 |
| 158.2 | A | 10.9 | 3.3 | 3.7 | 1.8 | 0.7 | 0.1 |
| 159.0 | A | 75.2 | 97.9 | 38.3 | 4.3 | 4.6 | 14.3 |
| 160.0 | A | 0.3 | 0.1 | 0.1 | 0.1 | 0.1 | 0.1 |
| 160.8 | A | 8.2 | 8.5 | 13.5 | 5.0 | 0.8 | 2.3 |
| 161.7 | A | 3.7 | 1.8 | 1.4 | 1.9 | 1.8 | 0.5 |
| 161.8 | A | 3.0 | 0.5 | 2.8 | 0.4 | 0.0 | 0.0 |
| 163.5 | A | 1.0 | 1.0 | 0.4 | 0.1 | 0.9 | 0.3 |
| 164.9 | A | 4.3 | 0.2 | 0.5 | 0.7 | 0.6 | 0.0 |
| 165.7 | A | 18.4 | 4.7 | 0.9 | 0.3 | 1.9 | 0.2 |
| 169.0 | A | 0.0 | 0.0 | 1.0 | 0.1 | 0.0 | 0.0 |
| 171.0 | A | 20.1 | 1.2 | 4.6 | 2.4 | 0.9 | 0.1 |
| 173.5 | A | 12.9 | 0.0 | 3.0 | 0.0 | 0.5 | 0.3 |
| 175.1 | A | 1.5 | 3.6 | 5.2 | 0.6 | 0.0 | 0.0 |
| 176.1 | A | 22.4 | 6.2 | 5.4 | 0.3 | 1.5 | 0.2 |
| 179.3 | A | 6.2 | 1.7 | 1.2 | 0.0 | 0.1 | 0.1 |
| 180.6 | A | 9.4 | 6.5 | 23.6 | 2.5 | 0.5 | 0.0 |
| 181.8 | A | 5.8 | 3.4 | 0.9 | 0.4 | 0.0 | 0.4 |
| 182.9 | A | 0.3 | 0.5 | 3.4 | 0.8 | 0.0 | 0.1 |
| 186.7 | A | 1.7 | 0.0 | 13.1 | 2.3 | 0.0 | 0.7 |
| 187.5 | A | 1.6 | 1.8 | 1.7 | 0.4 | 1.2 | 0.0 |
| 188.9 | A | 25.2 | 5.5 | 7.2 | 0.7 | 0.3 | 0.1 |
| 191.7 | A | 26.0 | 4.0 | 0.4 | 0.1 | 1.1 | 1.2 |
| 193.8 | A | 3.3 | 0.2 | 0.0 | 0.0 | 0.5 | 0.3 |
| 197.7 | A | 56.9 | 42.2 | 28.9 | 3.6 | 11.2 | 8.9 |
| 198.8 | A | 4.1 | 0.1 | 0.1 | 1.1 | 1.2 | 0.0 |
| 202.7 | A | 11.6 | 80.7 | 49.3 | 1.4 | 0.1 | 3.9 |
| 203.8 | A | 0.1 | 0.3 | 4.1 | 5.8 | 1.5 | 0.2 |
| 205.6 | A | 48.4 | 5.7 | 2.0 | 3.1 | 2.3 | 0.2 |
| 207.4 | A | 1.5 | 0.5 | 1.1 | 0.2 | 0.2 | 0.2 |
| 209.5 | A | 1.4 | 10.2 | 3.2 | 6.2 | 2.9 | 0.0 |
| 210.5 | A | 3.1 | 14.6 | 0.2 | 0.0 | 0.5 | 0.4 |
| 210.7 | A | 3.4 | 12.6 | 7.7 | 0.0 | 0.4 | 0.5 |
| 212.1 | A | 3.2 | 0.1 | 0.2 | 0.0 | 0.2 | 0.2 |
| 212.8 | A | 0.0 | 3.2 | 1.3 | 0.1 | 1.0 | 0.3 |
| 214.7 | A | 0.2 | 0.2 | 0.6 | 0.2 | 0.0 | 0.0 |
| 214.8 | A | 4.8 | 0.6 | 0.0 | 0.4 | 0.0 | 0.1 |
| 216.4 | A | 0.5 | 3.5 | 5.7 | 0.2 | 0.1 | 0.7 |
| 220.3 | A | 0.0 | 1.7 | 4.8 | 1.6 | 0.5 | 0.0 |
| 222.9 | A | 7.5 | 1.6 | 0.0 | 0.0 | 0.0 | 0.3 |
| 223.0 | A | 6.2 | 5.9 | 3.6 | 0.0 | 0.5 | 0.3 |
| 224.4 | A | 0.3 | 0.2 | 4.4 | 0.3 | 0.2 | 0.0 |
| 226.0 | A | 1.0 | 4.9 | 1.6 | 0.0 | 0.0 | 0.4 |
| 228.9 | A | 1.2 | 0.9 | 0.6 | 0.5 | 0.4 | 0.0 |
| 232.5 | A | 0.5 | 1.1 | 3.6 | 0.0 | 0.3 | 0.0 |
| 236.2 | A | 5.3 | 0.1 | 0.1 | 0.0 | 0.1 | 0.2 |
| 246.5 | A | 0.0 | 2.2 | 2.0 | 0.0 | 0.0 | 0.3 |

The polar modes' values are for transverse waves, and a geometry that makes a longitudinal or an oblique wave would shift them.

The Raman tensors are static ones, which hold for a laser well below the crystal's electronic transitions. On its k-mesh, r²SCAN+rVV10 gives a gap of 3.09 eV and a smallest direct gap of 3.10 eV. The r²SCAN run for the field gives a gap of 3.11 eV on its own mesh. The laser's 2.33 eV is 0.76 eV below the smallest calculated gap, where the approach to resonance can already strengthen some lines more than others.

These gaps are only a guide to where absorption starts, since semilocal functionals tend to make gaps too small, a k-mesh can miss the band edges, and excitons are left out. The modes' frequencies and symmetries don't depend on the laser, but the strengths are those of scattering far from resonance, and a spectrum measured with this laser may have different ones.

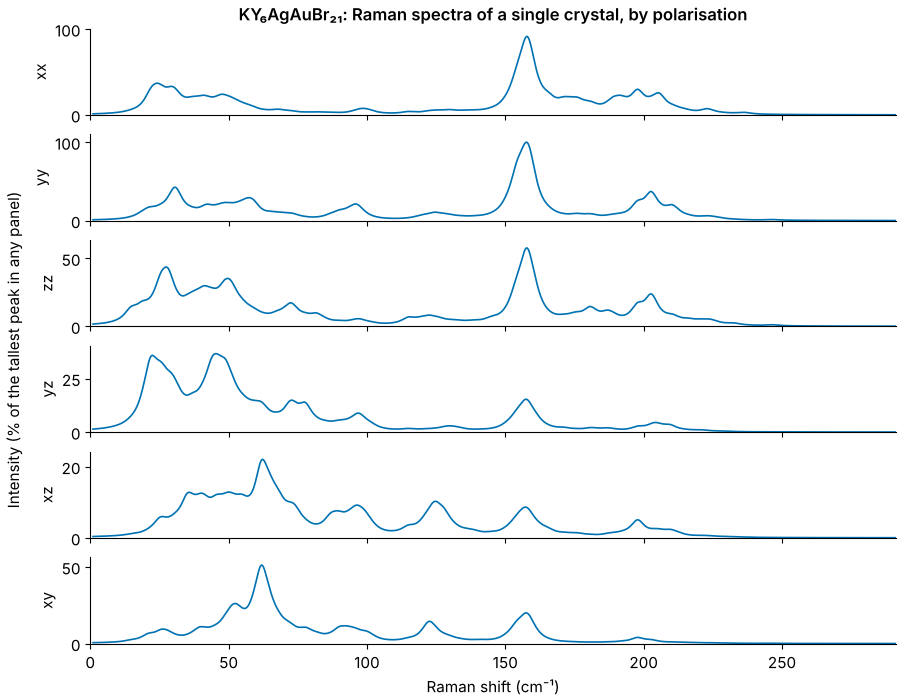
The Raman spectra of a single crystal of ordering F2-1 (P1) at 532 nm and 300 K, with resonance left out. Each panel's two letters are the Cartesian axes along which the incoming and the scattered light are polarised, and each has its own scale. Lines are drawn 6 cm⁻¹ wide.

## Ordering F2-2 (P1)

It stands for 32% of the polymorph at 300 K. Its modes are its own, so what follows isn't averaged with other orderings.

The modes are from r²SCAN+rVV10, and the response to a field from r²SCAN, in our DFT code.

A single crystal shows a mode's Raman tensor entry by entry. With the laser polarised along i and the analyser along j, a line's area goes as the square of the entry ij, summed over a degenerate mode's partners, times (ν₀ − ν)⁴ (n + 1)/ν, as in a powder. The tensors are those calculated for the Raman spectrum, in the Cartesian axes of the relaxed cell, and are printed in its log.

The largest area is that of the mode at 156 cm⁻¹ (A) in the geometry yy, where the squared entry is 3.7095 Å⁴/amu. With that as 100, at 532 nm and 300 K, the areas are:

| cm⁻¹ | Symmetry | xx | yy | zz | yz | xz | xy |
| --- | --- | --- | --- | --- | --- | --- | --- |
| 12.4 | A | 9.3 | 0.2 | 41.6 | 0.1 | 6.4 | 4.8 |
| 16.1 | A | 17.3 | 5.7 | 0.4 | 0.6 | 0.2 | 2.1 |
| 16.9 | A | 3.5 | 5.8 | 11.5 | 1.8 | 1.5 | 1.2 |
| 20.0 | A | 8.7 | 0.1 | 0.2 | 19.6 | 3.4 | 0.1 |
| 21.0 | A | 0.1 | 5.2 | 3.3 | 0.6 | 0.3 | 0.5 |
| 22.3 | A | 10.9 | 3.8 | 0.0 | 7.0 | 1.2 | 0.1 |
| 24.2 | A | 17.8 | 1.9 | 20.2 | 14.8 | 0.3 | 0.2 |
| 25.5 | A | 7.8 | 2.9 | 2.2 | 10.9 | 1.0 | 0.6 |
| 26.8 | A | 1.3 | 2.4 | 6.6 | 3.6 | 1.0 | 3.2 |
| 27.9 | A | 13.8 | 3.0 | 0.2 | 0.0 | 0.2 | 3.5 |
| 28.3 | A | 1.6 | 0.7 | 3.9 | 0.7 | 1.1 | 6.6 |
| 28.8 | A | 1.1 | 27.3 | 0.0 | 15.8 | 0.0 | 0.3 |
| 29.5 | A | 1.8 | 14.8 | 11.1 | 0.0 | 5.3 | 0.3 |
| 30.3 | A | 2.6 | 0.2 | 0.0 | 8.8 | 0.0 | 0.0 |
| 30.8 | A | 0.5 | 9.2 | 0.6 | 2.8 | 0.7 | 0.0 |
| 33.6 | A | 1.6 | 18.0 | 1.3 | 0.7 | 0.9 | 2.7 |
| 34.0 | A | 0.5 | 12.1 | 1.8 | 16.2 | 0.1 | 3.6 |
| 34.5 | A | 4.6 | 0.0 | 0.9 | 1.1 | 3.9 | 1.0 |
| 35.4 | A | 5.4 | 2.8 | 0.4 | 0.1 | 0.0 | 3.7 |
| 36.6 | A | 0.0 | 10.5 | 1.3 | 0.1 | 0.1 | 0.4 |
| 37.8 | A | 19.4 | 2.3 | 4.9 | 0.9 | 0.4 | 0.0 |
| 38.9 | A | 0.3 | 3.1 | 1.9 | 2.5 | 0.0 | 0.0 |
| 39.3 | A | 0.8 | 0.9 | 1.5 | 2.6 | 0.0 | 2.2 |
| 39.7 | A | 5.3 | 7.8 | 12.5 | 0.0 | 1.8 | 1.0 |
| 41.1 | A | 0.8 | 4.6 | 0.0 | 2.4 | 4.1 | 7.8 |
| 42.1 | A | 0.3 | 1.4 | 2.2 | 0.1 | 3.0 | 3.7 |
| 43.1 | A | 1.3 | 0.0 | 19.1 | 7.0 | 1.8 | 5.2 |
| 43.8 | A | 1.6 | 0.9 | 0.7 | 9.0 | 1.8 | 0.1 |
| 44.7 | A | 0.0 | 9.0 | 0.5 | 13.1 | 0.0 | 0.0 |
| 45.5 | A | 0.4 | 0.5 | 6.1 | 0.0 | 1.2 | 0.0 |
| 45.8 | A | 3.8 | 2.3 | 5.9 | 0.1 | 0.2 | 3.0 |
| 46.0 | A | 5.2 | 0.1 | 3.7 | 3.8 | 1.3 | 2.5 |
| 47.0 | A | 0.6 | 1.5 | 0.1 | 1.8 | 0.1 | 2.8 |
| 47.3 | A | 0.0 | 1.7 | 0.1 | 15.8 | 0.8 | 0.0 |
| 47.9 | A | 3.4 | 0.2 | 1.6 | 2.8 | 0.1 | 0.2 |
| 48.2 | A | 17.9 | 0.6 | 9.3 | 8.8 | 4.8 | 0.1 |
| 48.8 | A | 0.1 | 14.7 | 3.4 | 12.5 | 1.7 | 3.5 |
| 49.2 | A | 4.6 | 0.0 | 5.8 | 0.0 | 0.0 | 0.2 |
| 50.1 | A | 7.3 | 0.8 | 13.8 | 0.7 | 4.9 | 0.7 |
| 50.8 | A | 0.8 | 1.4 | 10.0 | 2.5 | 0.7 | 0.1 |
| 51.1 | A | 0.4 | 5.1 | 2.4 | 3.0 | 2.2 | 8.2 |
| 51.3 | A | 3.3 | 3.6 | 0.0 | 1.0 | 1.3 | 0.4 |
| 52.6 | A | 0.9 | 0.0 | 2.3 | 3.0 | 0.1 | 3.3 |
| 53.4 | A | 1.4 | 1.7 | 1.0 | 2.2 | 1.5 | 1.2 |
| 53.6 | A | 0.9 | 0.4 | 8.6 | 0.2 | 0.4 | 1.0 |
| 54.2 | A | 0.8 | 0.2 | 5.1 | 3.1 | 0.7 | 2.5 |
| 55.0 | A | 0.2 | 0.0 | 0.3 | 2.4 | 0.0 | 4.1 |
| 55.5 | A | 0.1 | 0.0 | 2.0 | 1.0 | 0.7 | 0.2 |
| 56.5 | A | 0.8 | 0.1 | 0.0 | 0.1 | 0.2 | 3.8 |
| 57.1 | A | 0.4 | 4.2 | 1.3 | 4.5 | 0.0 | 0.0 |
| 57.7 | A | 3.3 | 9.6 | 0.0 | 6.5 | 0.8 | 10.7 |
| 58.8 | A | 2.8 | 5.5 | 3.4 | 0.0 | 0.1 | 2.5 |
| 59.4 | A | 6.2 | 0.7 | 0.0 | 1.1 | 1.6 | 13.5 |
| 60.3 | A | 1.3 | 9.9 | 2.3 | 0.1 | 6.7 | 2.5 |
| 61.3 | A | 0.1 | 5.4 | 0.2 | 1.5 | 0.4 | 7.7 |
| 62.6 | A | 1.6 | 8.3 | 2.7 | 0.4 | 21.8 | 15.1 |
| 63.4 | A | 2.0 | 4.6 | 1.4 | 0.1 | 10.2 | 4.8 |
| 64.4 | A | 5.3 | 0.0 | 5.6 | 11.1 | 7.4 | 27.2 |
| 65.9 | A | 2.7 | 4.4 | 3.9 | 3.2 | 0.2 | 0.2 |
| 67.0 | A | 0.6 | 3.5 | 0.1 | 0.7 | 2.4 | 0.7 |
| 68.0 | A | 0.4 | 1.0 | 0.2 | 1.8 | 2.4 | 17.0 |
| 69.2 | A | 0.1 | 0.7 | 7.7 | 9.1 | 5.0 | 12.3 |
| 71.4 | A | 0.4 | 1.1 | 0.3 | 0.7 | 0.2 | 1.5 |
| 72.1 | A | 0.0 | 0.1 | 4.3 | 4.4 | 2.2 | 0.7 |
| 72.8 | A | 4.5 | 0.0 | 0.6 | 0.4 | 5.6 | 1.2 |
| 73.0 | A | 0.5 | 0.8 | 1.0 | 1.1 | 0.2 | 0.0 |
| 73.6 | A | 0.7 | 0.7 | 2.7 | 2.7 | 2.9 | 2.3 |
| 75.4 | A | 0.0 | 1.4 | 6.4 | 4.9 | 0.0 | 1.4 |
| 77.5 | A | 4.4 | 0.7 | 16.5 | 7.7 | 2.8 | 1.7 |
| 78.0 | A | 0.0 | 0.1 | 1.1 | 0.1 | 1.1 | 0.0 |
| 79.2 | A | 0.7 | 4.1 | 0.0 | 1.1 | 1.9 | 1.5 |
| 80.4 | A | 0.2 | 0.3 | 0.6 | 0.3 | 0.8 | 2.3 |
| 81.4 | A | 0.2 | 0.1 | 0.8 | 0.3 | 1.4 | 0.4 |
| 81.8 | A | 2.2 | 0.9 | 4.5 | 2.0 | 0.1 | 0.7 |
| 82.6 | A | 0.1 | 1.2 | 0.5 | 1.3 | 2.1 | 0.0 |
| 84.5 | A | 0.2 | 0.6 | 1.8 | 0.2 | 0.5 | 0.6 |
| 86.1 | A | 0.8 | 1.0 | 1.2 | 0.4 | 0.4 | 4.8 |
| 87.7 | A | 1.7 | 0.0 | 0.2 | 1.1 | 0.2 | 3.4 |
| 89.6 | A | 0.2 | 0.0 | 1.2 | 0.2 | 0.0 | 3.0 |
| 90.9 | A | 0.2 | 1.7 | 0.7 | 0.2 | 1.4 | 1.6 |
| 91.3 | A | 1.2 | 0.0 | 0.1 | 1.6 | 0.1 | 2.2 |
| 91.9 | A | 0.3 | 0.4 | 0.2 | 0.2 | 0.5 | 4.8 |
| 93.4 | A | 0.2 | 0.1 | 0.3 | 0.1 | 0.3 | 0.0 |
| 95.1 | A | 1.8 | 3.2 | 0.2 | 0.5 | 0.5 | 2.9 |
| 96.2 | A | 0.6 | 19.8 | 0.1 | 0.2 | 13.9 | 9.3 |
| 97.2 | A | 3.2 | 6.8 | 0.1 | 8.4 | 0.9 | 2.8 |
| 97.9 | A | 0.0 | 2.8 | 0.0 | 2.2 | 1.5 | 0.1 |
| 99.2 | A | 1.2 | 0.4 | 0.8 | 0.0 | 0.0 | 0.2 |
| 99.5 | A | 4.6 | 0.3 | 5.4 | 0.3 | 0.7 | 1.0 |
| 101.1 | A | 0.0 | 10.9 | 0.2 | 0.0 | 3.5 | 5.8 |
| 102.2 | A | 0.1 | 2.0 | 0.0 | 0.4 | 2.2 | 0.8 |
| 108.8 | A | 0.0 | 2.2 | 0.4 | 0.3 | 4.0 | 1.9 |
| 113.6 | A | 0.0 | 5.1 | 3.0 | 2.0 | 5.8 | 14.2 |
| 119.3 | A | 1.3 | 0.6 | 0.9 | 0.1 | 0.8 | 0.6 |
| 122.9 | A | 0.3 | 2.2 | 2.5 | 0.4 | 0.7 | 0.1 |
| 123.5 | A | 1.0 | 1.0 | 2.2 | 0.1 | 1.6 | 5.0 |
| 124.0 | A | 0.2 | 0.2 | 0.5 | 0.0 | 0.0 | 0.0 |
| 124.7 | A | 0.0 | 0.3 | 0.1 | 0.0 | 0.5 | 0.5 |
| 125.1 | A | 0.8 | 0.3 | 0.8 | 0.0 | 0.0 | 0.0 |
| 125.8 | A | 0.1 | 0.4 | 0.1 | 0.4 | 1.4 | 1.3 |
| 126.3 | A | 0.0 | 0.9 | 0.6 | 0.1 | 0.0 | 0.9 |
| 126.6 | A | 1.6 | 0.1 | 3.8 | 0.1 | 0.9 | 0.2 |
| 126.9 | A | 1.1 | 0.6 | 0.7 | 0.5 | 0.9 | 0.3 |
| 127.8 | A | 0.0 | 0.7 | 1.3 | 0.6 | 1.7 | 3.3 |
| 128.0 | A | 0.5 | 1.1 | 0.6 | 0.2 | 0.1 | 0.4 |
| 128.7 | A | 1.0 | 1.3 | 0.2 | 0.3 | 1.0 | 0.1 |
| 129.0 | A | 1.2 | 0.1 | 4.4 | 0.5 | 0.3 | 0.0 |
| 129.2 | A | 0.3 | 0.0 | 0.4 | 0.0 | 1.8 | 0.2 |
| 130.5 | A | 0.0 | 0.7 | 0.0 | 1.2 | 0.7 | 1.0 |
| 131.2 | A | 1.2 | 0.2 | 0.3 | 0.5 | 0.5 | 0.0 |
| 131.9 | A | 0.0 | 0.5 | 0.1 | 0.8 | 0.6 | 0.0 |
| 133.4 | A | 0.3 | 0.0 | 0.0 | 0.4 | 0.1 | 0.1 |
| 134.2 | A | 0.3 | 2.7 | 0.7 | 0.0 | 0.4 | 0.5 |
| 134.6 | A | 0.5 | 0.1 | 0.0 | 0.4 | 0.9 | 0.1 |
| 135.4 | A | 0.0 | 0.0 | 0.2 | 0.3 | 0.0 | 0.0 |
| 135.8 | A | 1.3 | 0.2 | 0.2 | 0.1 | 1.0 | 0.1 |
| 136.3 | A | 0.7 | 0.1 | 0.4 | 0.3 | 0.8 | 0.0 |
| 138.2 | A | 6.1 | 0.2 | 0.1 | 0.1 | 0.0 | 0.3 |
| 139.7 | A | 0.3 | 0.0 | 0.0 | 0.1 | 0.1 | 0.2 |
| 140.2 | A | 0.1 | 0.3 | 0.2 | 0.7 | 0.2 | 0.0 |
| 141.2 | A | 0.0 | 0.4 | 0.3 | 0.7 | 0.6 | 1.2 |
| 150.2 | A | 4.2 | 7.1 | 7.8 | 2.6 | 0.4 | 4.0 |
| 151.2 | A | 13.4 | 22.0 | 10.0 | 3.6 | 1.6 | 3.2 |
| 152.7 | A | 1.7 | 1.2 | 0.7 | 0.4 | 0.0 | 0.2 |
| 154.8 | A | 1.3 | 0.9 | 0.4 | 0.2 | 0.1 | 0.1 |
| 155.8 | A | 5.2 | 7.7 | 3.1 | 0.2 | 0.4 | 1.4 |
| 156.1 | A | 96.0 | 100.0 | 49.2 | 13.1 | 10.1 | 17.6 |
| 156.4 | A | 8.8 | 21.9 | 3.4 | 0.2 | 0.9 | 3.8 |
| 156.6 | A | 10.0 | 9.9 | 1.7 | 2.9 | 1.3 | 1.8 |
| 156.8 | A | 20.8 | 32.2 | 27.5 | 5.4 | 1.7 | 7.2 |
| 157.6 | A | 1.1 | 0.5 | 0.2 | 0.2 | 0.1 | 0.0 |
| 158.3 | A | 5.1 | 2.4 | 0.7 | 0.2 | 0.3 | 0.3 |
| 158.9 | A | 22.2 | 27.5 | 10.2 | 0.6 | 1.5 | 5.1 |
| 159.2 | A | 5.1 | 2.1 | 4.0 | 3.8 | 1.1 | 1.1 |
| 160.1 | A | 2.1 | 0.9 | 1.3 | 1.3 | 0.0 | 0.2 |
| 161.0 | A | 0.6 | 7.0 | 0.7 | 0.2 | 0.0 | 0.7 |
| 161.4 | A | 0.0 | 0.1 | 0.4 | 0.0 | 0.0 | 0.1 |
| 162.0 | A | 2.0 | 0.1 | 0.0 | 0.3 | 0.1 | 0.0 |
| 163.6 | A | 0.8 | 0.1 | 0.3 | 0.3 | 0.1 | 0.0 |
| 168.0 | A | 4.9 | 2.4 | 8.9 | 2.6 | 0.5 | 0.3 |
| 168.5 | A | 11.0 | 1.0 | 2.6 | 0.5 | 0.3 | 0.1 |
| 170.5 | A | 16.5 | 1.8 | 0.3 | 0.0 | 0.8 | 0.0 |
| 171.9 | A | 0.2 | 0.2 | 1.7 | 0.0 | 0.0 | 0.0 |
| 174.3 | A | 17.8 | 2.2 | 0.0 | 0.0 | 0.8 | 0.8 |
| 175.3 | A | 4.8 | 0.8 | 0.8 | 0.0 | 0.3 | 0.1 |
| 178.5 | A | 8.2 | 2.0 | 3.0 | 0.6 | 0.4 | 0.1 |
| 179.3 | A | 10.8 | 3.0 | 9.7 | 0.5 | 0.3 | 0.2 |
| 181.0 | A | 1.4 | 3.1 | 13.1 | 2.4 | 0.1 | 0.0 |
| 181.7 | A | 1.6 | 0.4 | 0.1 | 0.1 | 0.5 | 0.2 |
| 183.3 | A | 4.5 | 0.7 | 0.0 | 0.1 | 0.0 | 0.0 |
| 186.6 | A | 0.3 | 0.7 | 2.2 | 0.0 | 0.7 | 0.0 |
| 187.5 | A | 2.4 | 1.0 | 1.2 | 0.0 | 0.0 | 0.1 |
| 190.8 | A | 26.5 | 11.6 | 1.6 | 0.4 | 1.6 | 2.8 |
| 192.7 | A | 1.2 | 0.2 | 0.3 | 0.6 | 0.2 | 0.2 |
| 196.2 | A | 11.9 | 9.0 | 11.6 | 4.9 | 5.0 | 1.5 |
| 200.8 | A | 9.0 | 20.6 | 19.6 | 3.6 | 1.3 | 4.4 |
| 201.8 | A | 1.5 | 32.2 | 31.8 | 0.4 | 0.1 | 1.0 |
| 203.7 | A | 23.4 | 5.6 | 1.0 | 2.5 | 0.4 | 0.6 |
| 205.1 | A | 20.6 | 9.8 | 1.0 | 0.0 | 0.9 | 0.7 |
| 206.7 | A | 0.5 | 0.4 | 0.3 | 0.6 | 1.1 | 0.3 |
| 208.3 | A | 0.1 | 3.9 | 1.6 | 1.1 | 0.6 | 0.0 |
| 209.6 | A | 1.9 | 19.1 | 0.0 | 1.0 | 1.3 | 0.0 |
| 211.5 | A | 2.3 | 9.6 | 1.5 | 0.0 | 0.2 | 0.0 |
| 212.6 | A | 0.0 | 0.3 | 1.3 | 0.2 | 0.2 | 0.3 |
| 213.3 | A | 0.4 | 0.4 | 0.5 | 0.3 | 0.3 | 0.1 |
| 214.5 | A | 5.1 | 1.1 | 0.7 | 0.5 | 0.0 | 0.1 |
| 216.3 | A | 0.0 | 0.2 | 0.7 | 0.3 | 0.0 | 0.4 |
| 217.6 | A | 1.5 | 0.1 | 0.0 | 0.2 | 0.1 | 0.1 |
| 219.0 | A | 0.6 | 1.0 | 0.8 | 0.4 | 0.0 | 0.2 |
| 221.8 | A | 0.2 | 0.3 | 0.1 | 0.3 | 0.0 | 0.2 |
| 223.8 | A | 2.5 | 0.1 | 0.6 | 0.0 | 0.0 | 0.1 |
| 224.7 | A | 1.4 | 5.7 | 0.7 | 0.0 | 0.8 | 0.1 |
| 226.3 | A | 2.8 | 4.6 | 0.8 | 0.9 | 0.3 | 0.2 |
| 230.1 | A | 0.0 | 0.6 | 1.1 | 0.2 | 0.3 | 0.1 |
| 232.9 | A | 0.1 | 0.3 | 0.6 | 0.2 | 0.0 | 0.0 |
| 235.6 | A | 5.3 | 0.9 | 0.0 | 0.0 | 0.1 | 0.3 |
| 245.9 | A | 0.0 | 4.7 | 2.0 | 0.1 | 0.0 | 0.2 |

The polar modes' values are for transverse waves, and a geometry that makes a longitudinal or an oblique wave would shift them.

The Raman tensors are static ones, which hold for a laser well below the crystal's electronic transitions. On its k-mesh, r²SCAN+rVV10 gives a gap of 3.17 eV and a smallest direct gap of 3.18 eV. The r²SCAN run for the field gives a gap of 3.19 eV on its own mesh. The laser's 2.33 eV is 0.84 eV below the smallest calculated gap, where the approach to resonance can already strengthen some lines more than others.

These gaps are only a guide to where absorption starts, since semilocal functionals tend to make gaps too small, a k-mesh can miss the band edges, and excitons are left out. The modes' frequencies and symmetries don't depend on the laser, but the strengths are those of scattering far from resonance, and a spectrum measured with this laser may have different ones.

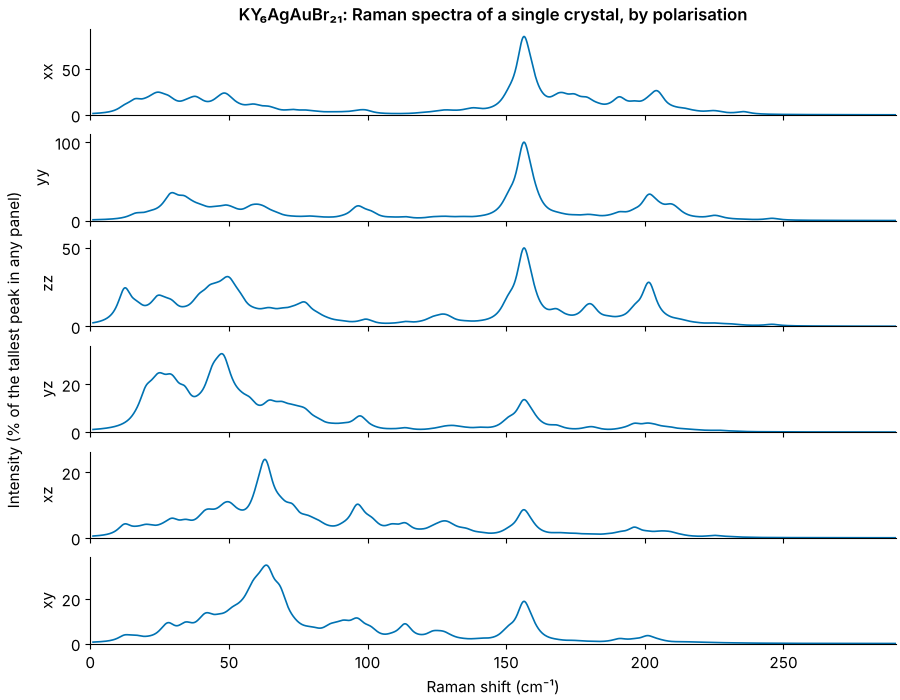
The Raman spectra of a single crystal of ordering F2-2 (P1) at 532 nm and 300 K, with resonance left out. Each panel's two letters are the Cartesian axes along which the incoming and the scattered light are polarised, and each has its own scale. Lines are drawn 6 cm⁻¹ wide.
